# Powder patterns and thermal motion: Zn4Cu5Si2, polymorph F2

DFT here is VASP in r²SCAN+rVV10.

Zn4Cu5Si2 is treated as an alloy, with no charges.

The phonons here are calculated in the learned interatomic potential that was used for the structure search.

A powder pattern is how a laboratory would recognise the phase. The lines' places follow from the cell by Bragg's law, λ = 2d sin θ, and their strengths from the structure factor F = Σ f·exp(−2π² g·U·g)·exp(2πi g·r), summed over the atoms. Here g is the reciprocal vector of length 1/d, r an atom's place, U its tensor of mean square displacements, and f its scattering strength. For X-rays f starts at the atomic number and falls with sin θ/λ, and for neutrons it's a fixed length, which doesn't grow with the atomic number. Both come from standard tables for neutral, natural atoms. The wavelength is set to λ = 1.5406 Å (copper Kα₁) throughout.

Polymorph F2's values are those of ordering F2-1 (C2, 44 atoms) alone. It stands for 100% of the weight at 300 K, which is its own and that of any other orderings that weren't calculated and are assigned to it. It is periodic, so disorder among the sites isn't included.

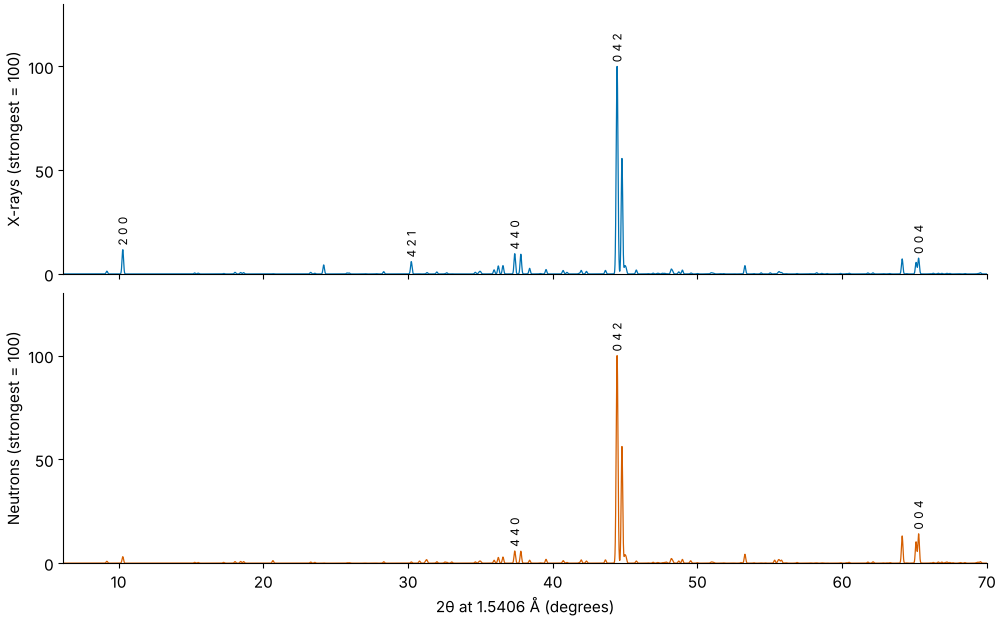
The calculated powder pattern of F2, for X-rays (top) and neutrons (bottom). Lines are given a full width of 0.12°, and some strong peaks are labelled, in the conventional cell of F2, by the reflection that adds the most at their top.

## Polymorph F2

DFT's static cell, in C2, has a = 17.109, b = 11.506 and c = 5.679 Å, with α = 90.0°, β = 90.0° and γ = 90.0°. The thermal strain comes from the learned potential's phonons in twelve strained cells. To first order it is the elastic compliance times Σ E·γ/V, where E is a mode's energy with its zero-point part, γ its Grüneisen tensor and V the volume. At 300 K that gives 0.40%, 0.85% and 0.58% along a, b and c. The cell then has a = 17.178, b = 11.604 and c = 5.712 Å, with α = 90.0°, β = 90.0° and γ = 90.0°, which is 1.9% larger in volume. The fractional coordinates are left as DFT's.

### Thermal motion

An atom of mass m has U = Σ E·e·e*/(m·ω²), averaged over the mesh's wave vectors and summed over the branches, where E is a mode's energy with its zero-point part and e the atom's part of its eigenvector. These come from the learned potential's harmonic phonons, on a mesh of 10×6×6. A finite mesh misses a little of the longest waves' motion. At 300 K the distinct sites have the following, in Å², with B = 8π²U for the mean.

| Element and Wyckoff letter | x | y | z | Least U | Middle | Greatest | Mean U | B |
| --- | --- | --- | --- | --- | --- | --- | --- | --- |
| Si c | 0.4191 | 0.0003 | 0.7590 | 0.0067 | 0.0083 | 0.0091 | 0.0080 | 0.64 |
| Si c | 0.4174 | 0.2403 | 0.2499 | 0.0071 | 0.0082 | 0.0093 | 0.0082 | 0.65 |
| Si c | 0.5844 | 0.7523 | 0.7569 | 0.0067 | 0.0078 | 0.0085 | 0.0076 | 0.60 |
| Si c | 0.0816 | 0.0078 | 0.2413 | 0.0072 | 0.0078 | 0.0095 | 0.0082 | 0.64 |
| Cu b | 0.5000 | 0.8767 | 0.5000 | 0.0075 | 0.0094 | 0.0102 | 0.0090 | 0.71 |
| Cu b | 0.5000 | 0.6349 | 0.5000 | 0.0078 | 0.0098 | 0.0163 | 0.0113 | 0.89 |
| Cu c | 0.1578 | 0.1363 | 0.4853 | 0.0089 | 0.0096 | 0.0159 | 0.0115 | 0.91 |
| Cu c | 0.6526 | 0.8806 | 0.5021 | 0.0082 | 0.0086 | 0.0160 | 0.0109 | 0.86 |
| Cu c | 0.8519 | 0.8692 | 0.5117 | 0.0074 | 0.0101 | 0.0165 | 0.0113 | 0.89 |
| Cu c | 0.3374 | 0.1166 | 0.4970 | 0.0091 | 0.0106 | 0.0140 | 0.0112 | 0.89 |
| Cu c | 0.3298 | 0.1213 | 0.0021 | 0.0085 | 0.0100 | 0.0131 | 0.0105 | 0.83 |
| Cu c | 0.8461 | 0.8647 | 0.9881 | 0.0094 | 0.0101 | 0.0152 | 0.0115 | 0.91 |
| Cu c | 0.6625 | 0.8830 | 0.9956 | 0.0090 | 0.0100 | 0.0142 | 0.0111 | 0.88 |
| Cu c | 0.1691 | 0.1334 | 0.0114 | 0.0089 | 0.0102 | 0.0121 | 0.0104 | 0.82 |
| Cu b | 0.5000 | 0.3759 | 0.5000 | 0.0064 | 0.0164 | 0.0181 | 0.0136 | 1.08 |
| Cu a | 0.5000 | 0.3710 | 0.0000 | 0.0080 | 0.0101 | 0.0177 | 0.0120 | 0.94 |
| Zn c | 0.5645 | 0.7545 | 0.1899 | 0.0067 | 0.0154 | 0.0184 | 0.0135 | 1.07 |
| Zn c | 0.0797 | 0.0137 | 0.7707 | 0.0092 | 0.0100 | 0.0174 | 0.0122 | 0.97 |
| Zn c | 0.4345 | 0.2177 | 0.7495 | 0.0076 | 0.0166 | 0.0174 | 0.0139 | 1.10 |
| Zn c | 0.4364 | 0.0161 | 0.2182 | 0.0077 | 0.0155 | 0.0167 | 0.0133 | 1.05 |
| Zn c | 0.7498 | 0.7550 | 0.7366 | 0.0085 | 0.0094 | 0.0101 | 0.0093 | 0.74 |
| Zn c | 0.2437 | 0.9928 | 0.2618 | 0.0085 | 0.0096 | 0.0107 | 0.0096 | 0.76 |
| Zn c | 0.2429 | 0.9949 | 0.7402 | 0.0086 | 0.0094 | 0.0103 | 0.0094 | 0.75 |
| Zn c | 0.7530 | 0.7612 | 0.2614 | 0.0085 | 0.0097 | 0.0103 | 0.0095 | 0.75 |

| T (K) | Mean U of Si | Mean U of Cu | Mean U of Zn |
| --- | --- | --- | --- |
| 0 | 0.0026 | 0.0023 | 0.0023 |
| 100 | 0.0037 | 0.0042 | 0.0043 |
| 200 | 0.0057 | 0.0076 | 0.0077 |
| 300 | 0.0080 | 0.0112 | 0.0113 |
| 400 | 0.0104 | 0.0147 | 0.0150 |
| 600 | 0.0153 | 0.0220 | 0.0224 |
| 900 | 0.0228 | 0.0329 | 0.0335 |

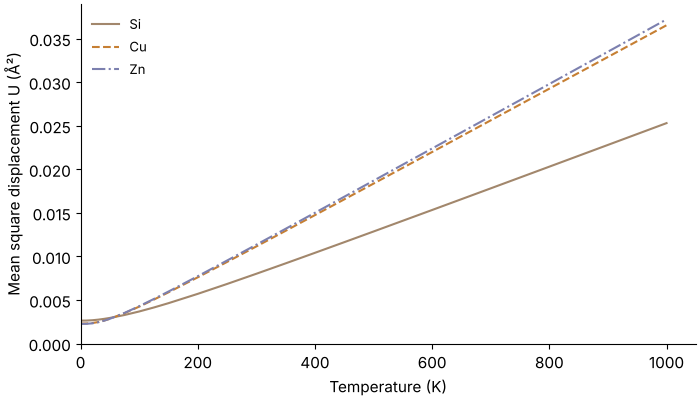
The harmonic mean square displacement along one direction in F2, averaged over directions and over each element's atoms. What remains at 0 K is zero-point motion.

### The strongest X-ray line, worked through

For 0 4 2, d = 2.0353 Å, so 2θ = 44.48° and sin θ/λ = 0.2457 per Å. Each element's sum is over its atoms in the calculated cell of 44, and holds their phases and thermal factors.

| Element | f (electrons) | Sum, real part | Imaginary part |
| --- | --- | --- | --- |
| Si | 8.92 | −7.573 | −0.031 |
| Cu | 21.85 | −18.442 | −0.435 |
| Zn | 22.64 | −13.360 | −0.272 |

Adding f times each sum gives |F| = 773.2 electrons. The line's strength is |F|² times the number of equivalent reflections, 4, times the Lorentz and polarisation factor (1 + cos²2θ)/(sin²θ·cos θ) = 11.4. Neutrons have the same form without the factor 1 + cos²2θ.

### Lines

From 2θ = 3.1° to 70°, 52 distinct reflections reach 1% of the strongest for X-rays or for neutrons. Reflections that overlap are listed apart.

| h k l | d (Å) | 2θ (°) | Equivalents | X-ray F (electrons) | X-ray strength (strongest = 100) | Neutron F (fm) | Neutron strength (strongest = 100) |
| --- | --- | --- | --- | --- | --- | --- | --- |
| 1 1 0 | 9.6159 | 9.19 | 4 | 22.0 | 2.2 | 6.7 | 1.5 |
| 2 0 0 | 8.5890 | 10.29 | 2 | 103.4 | 19.3 | 19.7 | 5.1 |
| 2 2 0 | 4.8080 | 18.44 | 4 | 32.2 | 1.1 | 12.7 | 1.4 |
| 4 0 0 | 4.2945 | 20.67 | 2 | 21.2 | 0.2 | 24.3 | 2.0 |
| 2 2 −1 | 3.6787 | 24.17 | 4 | 75.9 | 3.6 | 4.1 | 0.1 |
| 2 2 1 | 3.6781 | 24.18 | 4 | 75.2 | 3.5 | 4.6 | 0.1 |
| 4 2 −1 | 2.9547 | 30.22 | 4 | 111.4 | 4.9 | 12.0 | 0.5 |
| 4 2 1 | 2.9540 | 30.23 | 4 | 112.9 | 5.0 | 12.7 | 0.5 |
| 0 4 0 | 2.9011 | 30.80 | 2 | 21.5 | 0.1 | 32.6 | 1.7 |
| 6 0 0 | 2.8630 | 31.22 | 2 | 17.3 | 0.1 | 30.0 | 1.4 |
| 0 0 2 | 2.8561 | 31.29 | 2 | 21.9 | 0.1 | 33.0 | 1.7 |
| 0 4 1 | 2.5866 | 34.65 | 4 | 67.3 | 1.3 | 20.4 | 1.0 |
| 0 2 2 | 2.5625 | 34.99 | 4 | 67.8 | 1.3 | 20.7 | 1.1 |
| 3 1 −2 | 2.4963 | 35.95 | 4 | 81.1 | 1.8 | 22.8 | 1.2 |
| 3 1 2 | 2.4957 | 35.96 | 4 | 74.5 | 1.5 | 21.6 | 1.1 |
| 2 4 −1 | 2.4769 | 36.24 | 4 | 77.2 | 1.6 | 22.6 | 1.2 |
| 2 4 1 | 2.4767 | 36.24 | 4 | 134.8 | 4.8 | 38.1 | 3.4 |
| 2 2 −2 | 2.4557 | 36.56 | 4 | 119.9 | 3.7 | 34.3 | 2.7 |
| 2 2 2 | 2.4553 | 36.57 | 4 | 106.3 | 2.9 | 31.0 | 2.2 |
| 4 4 0 | 2.4040 | 37.38 | 4 | 254.9 | 16.0 | 66.1 | 9.6 |
| 4 0 −2 | 2.3785 | 37.79 | 2 | 251.2 | 7.6 | 65.1 | 4.5 |
| 4 0 2 | 2.3778 | 37.80 | 2 | 260.7 | 8.2 | 68.4 | 5.0 |
| 6 2 −1 | 2.3420 | 38.40 | 4 | 84.3 | 1.7 | 19.9 | 0.8 |
| 6 2 1 | 2.3415 | 38.41 | 4 | 78.6 | 1.4 | 18.0 | 0.7 |
| 1 3 −2 | 2.2774 | 39.54 | 4 | 90.1 | 1.8 | 27.7 | 1.5 |
| 1 3 2 | 2.2773 | 39.54 | 4 | 89.5 | 1.7 | 27.6 | 1.5 |
| 7 1 1 | 2.2131 | 40.74 | 4 | 72.0 | 1.1 | 22.1 | 0.9 |
| 3 5 0 | 2.1509 | 41.97 | 4 | 121.2 | 2.8 | 38.2 | 2.6 |
| 1 5 −1 | 2.1336 | 42.33 | 4 | 74.3 | 1.0 | 22.6 | 0.9 |
| 7 3 0 | 2.0722 | 43.65 | 4 | 126.4 | 2.8 | 39.5 | 2.6 |
| 6 4 0 | 2.0378 | 44.42 | 4 | 744.5 | 93.0 | 240.6 | 93.0 |
| 0 4 2 | 2.0353 | 44.48 | 4 | 773.2 | 100.0 | 249.7 | 100.0 |
| 6 0 −2 | 2.0223 | 44.78 | 2 | 761.2 | 47.7 | 246.3 | 48.1 |
| 6 0 2 | 2.0217 | 44.79 | 2 | 739.5 | 45.0 | 240.0 | 45.6 |
| 8 2 0 | 2.0138 | 44.98 | 4 | 171.0 | 4.8 | 56.5 | 5.0 |
| 8 0 −1 | 2.0101 | 45.06 | 2 | 107.6 | 0.9 | 37.3 | 1.1 |
| 8 0 1 | 2.0097 | 45.08 | 2 | 194.8 | 3.1 | 62.2 | 3.0 |
| 2 4 −2 | 1.9806 | 45.78 | 4 | 105.1 | 1.7 | 25.5 | 1.0 |
| 2 4 2 | 1.9803 | 45.78 | 4 | 93.7 | 1.4 | 21.2 | 0.7 |
| 2 6 0 | 1.8868 | 48.19 | 4 | 157.8 | 3.5 | 48.3 | 3.3 |
| 9 1 0 | 1.8834 | 48.28 | 4 | 120.4 | 2.0 | 36.8 | 1.9 |
| 2 0 3 | 1.8588 | 48.96 | 2 | 187.6 | 2.4 | 58.6 | 2.3 |
| 10 0 0 | 1.7178 | 53.29 | 2 | 329.4 | 6.0 | 99.0 | 5.8 |
| 6 4 −2 | 1.6590 | 55.33 | 4 | 26.0 | 0.1 | 32.0 | 1.1 |
| 6 4 2 | 1.6587 | 55.34 | 4 | 33.1 | 0.1 | 33.4 | 1.2 |
| 8 4 −1 | 1.6523 | 55.58 | 4 | 83.8 | 0.7 | 33.2 | 1.2 |
| 1 7 0 | 1.6501 | 55.66 | 4 | 121.4 | 1.5 | 42.3 | 2.0 |
| 8 2 −2 | 1.6460 | 55.81 | 4 | 71.5 | 0.5 | 32.2 | 1.1 |
| 8 2 2 | 1.6456 | 55.82 | 4 | 71.4 | 0.5 | 31.7 | 1.1 |
| 0 8 0 | 1.4506 | 64.15 | 2 | 571.1 | 11.9 | 220.2 | 21.6 |
| 12 0 0 | 1.4315 | 65.11 | 2 | 496.5 | 8.7 | 194.8 | 16.5 |
| 0 0 4 | 1.4280 | 65.29 | 2 | 590.0 | 12.3 | 229.7 | 22.9 |

## Limits

As a test, six supercells were drawn from the harmonic phonons' own distribution of displacements, with zero-point motion. This is the rms force that the harmonic constants miss in them, as a share of the whole, at the first of 100, 300 and 600 K where it passes 40%. The test's supercell is smaller than the phonons', and has harmonic constants of its own. A large share need not shift an element's mean frequency much.

| T (K) | All atoms of F2 | Si | Cu | Zn |
| --- | --- | --- | --- | --- |
| 600 | 47% | 36% | 53% | 43% |

Texture, absorption, anomalous scattering and diffuse scattering are left out. Each ordering is periodic, so lines that come only from its order would be weaker, broader or absent in a disordered sample. In F2 47% of the rms force at 600 K isn't harmonic, so its values at that temperature and above are rough.
